# Thermal conductivity of the lattice: TaVCu18As3PO24, polymorph S51

The DFT runs are in VASP (r²SCAN+rVV10).

The nominal charges in TaVCu18As3PO24 are Ta +5, V +5, Cu +1, As +5, P +5 and O -2.

The phonons here are calculated in the learned interatomic potential that was used for the structure search.

Phonons carry heat in two ways. Each mode travels as a particle until it is scattered, which gives κ = Σ c·v·v·τ/V from its heat capacity c, group velocity v and lifetime τ. Where branches lie closer together than their widths, heat also passes between them like a wave. That second part, the coherence, comes from the terms of the Green–Kubo formula that join two different branches at one wave vector, each weighted by a Lorentzian of their difference in frequency with the sum of their widths. It is negligible in simple crystals, but its share grows with temperature, and it can dominate in large or soft cells. Both need the modes' widths, and so the cubic part of the energy.

## Polymorph S51

The structure (48 atoms in the primitive cell) is at rest in the potential, and its harmonic constants come from a supercell of 3408 atoms.

### How anharmonic it is

Six supercells were drawn at each temperature from the harmonic phonons' own distribution of displacements, with zero-point motion and without modes under 0.3 THz. The measure is the rms of the force that the harmonic constants miss, over the rms of the whole force. The test's supercell is smaller than the phonons', and has harmonic constants of its own. Perturbation theory is taken here to be rough where that passes 0.4.

| T (K) | All atoms | O | P | V | Cu | As | Ta |
| --- | --- | --- | --- | --- | --- | --- | --- |
| 100 | 0.193 | 0.193 | 0.187 | 0.164 | 0.227 | 0.194 | 0.154 |
| 300 | 0.238 | 0.239 | 0.200 | 0.184 | 0.314 | 0.209 | 0.221 |
| 600 | 0.363 | 0.369 | 0.269 | 0.306 | 0.482 | 0.250 | 0.289 |

### Third-order force constants

Each atom of the primitive cell was moved by ±0.03 Å along each axis, together with each atom within 4.99 Å of it, in a supercell of 192 atoms. That took 71,064 supercells. From the force F on a third atom, Φ = −[F(+,+) − F(+,−) − F(−,+) + F(−,−)]/(4h²), where h is the step. The constants were kept for the 38,892 ordered sets of three atoms, the first in the primitive cell, that all lie within that range of one another. They should not depend on the order of the three, and averaging over the orders changed them by 0.39%. They should also sum to zero over any one atom, since moving the whole crystal costs nothing. The cut-off breaks that rule slightly, and restoring it changed them by 0.57%.

### Widths

A mode decays into two others, or merges with one, at a rate given by the golden rule, and its width is that rate over 2π. The sum runs over a mesh of 100 wave vectors, of which 51 are distinct, with tetrahedra for the conservation of energy. Natural isotopes add a width that doesn't depend on temperature. Widths here are full widths in THz, and a lifetime is τ = 1/(2π × width). These are the optical modes at Γ. The rule fails for a mode that is wider than its frequency, and overstates the isotopes' width in a flat branch. No separate long-range electric term is added to the phonons, so the splitting of longitudinal from transverse optical modes is missing at Γ and rough near it.

| Mode | THz | Width at 100 K | 300 K | 600 K | From isotopes | Lifetime at 300 K (ps) |
| --- | --- | --- | --- | --- | --- | --- |
| 4 | 1.53 | 0.0183 | 0.0706 | 0.1463 | 0.0001 | 2.25 |
| 5 | 1.59 | 0.0097 | 0.0368 | 0.0760 | 0.0002 | 4.31 |
| 6 | 1.64 | 0.0117 | 0.0432 | 0.0888 | 0.0002 | 3.66 |
| 7 | 1.71 | 0.0148 | 0.0566 | 0.1172 | 0.0002 | 2.80 |
| 8 | 1.81 | 0.0141 | 0.0533 | 0.1099 | 0.0004 | 2.96 |
| 9 | 1.83 | 0.0119 | 0.0435 | 0.0891 | 0.0005 | 3.62 |
| 10 | 1.92 | 0.0116 | 0.0424 | 0.0871 | 0.0013 | 3.64 |
| 11 | 2.01 | 0.0116 | 0.0431 | 0.0886 | 0.0006 | 3.64 |
| 12 | 2.08 | 0.0099 | 0.0368 | 0.0756 | 0.0009 | 4.22 |
| 13 | 2.11 | 0.0111 | 0.0417 | 0.0859 | 0.0005 | 3.77 |
| 14 | 2.12 | 0.0107 | 0.0390 | 0.0799 | 0.0011 | 3.97 |
| 15 | 2.22 | 0.0101 | 0.0375 | 0.0771 | 0.0024 | 3.99 |
| 16 | 2.27 | 0.0098 | 0.0369 | 0.0758 | 0.0009 | 4.22 |
| 17 | 2.37 | 0.0124 | 0.0452 | 0.0929 | 0.0011 | 3.44 |
| 18 | 2.43 | 0.0112 | 0.0419 | 0.0862 | 0.0014 | 3.68 |
| 19 | 2.45 | 0.0126 | 0.0468 | 0.0963 | 0.0008 | 3.34 |
| 20 | 2.51 | 0.0129 | 0.0497 | 0.1031 | 0.0010 | 3.14 |
| 21 | 2.53 | 0.0179 | 0.0675 | 0.1396 | 0.0010 | 2.32 |
| 22 | 2.58 | 0.0213 | 0.0803 | 0.1652 | 0.0008 | 1.96 |
| 23 | 2.60 | 0.0106 | 0.0411 | 0.0853 | 0.0009 | 3.78 |
| 24 | 2.65 | 0.0188 | 0.0704 | 0.1452 | 0.0011 | 2.23 |
| 25 | 2.74 | 0.0164 | 0.0616 | 0.1269 | 0.0013 | 2.53 |
| 26 | 2.77 | 0.0133 | 0.0519 | 0.1078 | 0.0029 | 2.90 |
| 27 | 2.81 | 0.0163 | 0.0617 | 0.1272 | 0.0007 | 2.55 |
| 28 | 2.84 | 0.0132 | 0.0485 | 0.0999 | 0.0022 | 3.14 |
| 29 | 2.90 | 0.0148 | 0.0554 | 0.1147 | 0.0007 | 2.84 |
| 30 | 2.95 | 0.0210 | 0.0813 | 0.1688 | 0.0013 | 1.92 |
| 31 | 2.96 | 0.0108 | 0.0408 | 0.0846 | 0.0015 | 3.76 |
| 32 | 3.04 | 0.0164 | 0.0622 | 0.1291 | 0.0006 | 2.53 |
| 33 | 3.12 | 0.0158 | 0.0589 | 0.1214 | 0.0003 | 2.68 |
| 34 | 3.13 | 0.0154 | 0.0571 | 0.1177 | 0.0024 | 2.68 |
| 35 | 3.21 | 0.0129 | 0.0488 | 0.1010 | 0.0018 | 3.15 |
| 36 | 3.22 | 0.0177 | 0.0619 | 0.1265 | 0.0016 | 2.50 |
| 37 | 3.24 | 0.0124 | 0.0442 | 0.0908 | 0.0023 | 3.42 |
| 38 | 3.29 | 0.0194 | 0.0721 | 0.1487 | 0.0018 | 2.15 |
| 39 | 3.36 | 0.0166 | 0.0576 | 0.1177 | 0.0014 | 2.70 |
| 40 | 3.42 | 0.0223 | 0.0774 | 0.1586 | 0.0018 | 2.01 |
| 41 | 3.48 | 0.0207 | 0.0701 | 0.1429 | 0.0016 | 2.22 |
| 42 | 3.53 | 0.0253 | 0.0877 | 0.1788 | 0.0004 | 1.80 |
| 43 | 3.68 | 0.0210 | 0.0714 | 0.1455 | 0.0006 | 2.21 |
| 44 | 3.70 | 0.0256 | 0.0943 | 0.1946 | 0.0011 | 1.67 |
| 45 | 3.80 | 0.0228 | 0.0773 | 0.1579 | 0.0009 | 2.04 |
| 46 | 3.82 | 0.0203 | 0.0669 | 0.1359 | 0.0011 | 2.34 |
| 47 | 3.88 | 0.0409 | 0.1377 | 0.2812 | 0.0012 | 1.15 |
| 48 | 3.92 | 0.0257 | 0.0891 | 0.1825 | 0.0006 | 1.78 |
| 49 | 3.98 | 0.0198 | 0.0648 | 0.1321 | 0.0063 | 2.24 |
| 50 | 4.08 | 0.0305 | 0.1071 | 0.2198 | 0.0010 | 1.47 |
| 51 | 4.13 | 0.0376 | 0.1242 | 0.2531 | 0.0026 | 1.25 |
| 52 | 4.21 | 0.0502 | 0.1667 | 0.3398 | 0.0006 | 0.951 |
| 53 | 4.26 | 0.0360 | 0.1238 | 0.2536 | 0.0006 | 1.28 |
| 54 | 4.31 | 0.0587 | 0.2000 | 0.4101 | 0.0013 | 0.791 |
| 55 | 4.39 | 0.0480 | 0.1638 | 0.3352 | 0.0010 | 0.966 |
| 56 | 4.51 | 0.0481 | 0.1587 | 0.3245 | 0.0012 | 0.996 |
| 57 | 4.55 | 0.0482 | 0.1640 | 0.3367 | 0.0006 | 0.967 |
| 58 | 4.60 | 0.0582 | 0.2022 | 0.4164 | 0.0005 | 0.785 |
| 59 | 4.79 | 0.0666 | 0.2134 | 0.4339 | 0.0005 | 0.744 |
| 60 | 4.86 | 0.0591 | 0.2008 | 0.4119 | 0.0005 | 0.791 |
| 61 | 5.01 | 0.0545 | 0.1888 | 0.3899 | 0.0005 | 0.841 |
| 62 | 5.14 | 0.0666 | 0.2225 | 0.4568 | 0.0011 | 0.712 |
| 63 | 5.17 | 0.0785 | 0.2732 | 0.5651 | 0.0006 | 0.581 |
| 64 | 5.42 | 0.0738 | 0.2386 | 0.4869 | 0.0009 | 0.665 |
| 65 | 5.73 | 0.0795 | 0.2519 | 0.5132 | 0.0003 | 0.631 |
| 66 | 5.94 | 0.0951 | 0.3026 | 0.6181 | 0.0005 | 0.525 |
| 67 | 6.03 | 0.0824 | 0.2649 | 0.5405 | 0.0009 | 0.599 |
| 68 | 6.07 | 0.0631 | 0.2081 | 0.4278 | 0.0003 | 0.764 |
| 69 | 6.35 | 0.0787 | 0.2597 | 0.5352 | 0.0005 | 0.612 |
| 70 | 6.44 | 0.0871 | 0.2913 | 0.6002 | 0.0011 | 0.544 |
| 71 | 6.61 | 0.1027 | 0.3346 | 0.6874 | 0.0007 | 0.475 |
| 72 | 6.73 | 0.0621 | 0.2225 | 0.4655 | 0.0003 | 0.714 |
| 73 | 7.06 | 0.0673 | 0.2233 | 0.4615 | 0.0013 | 0.709 |
| 74 | 7.22 | 0.0918 | 0.3136 | 0.6505 | 0.0010 | 0.506 |
| 75 | 7.51 | 0.0732 | 0.2405 | 0.4977 | 0.0001 | 0.661 |
| 76 | 7.63 | 0.0817 | 0.2724 | 0.5674 | 0.0007 | 0.583 |
| 77 | 7.74 | 0.0738 | 0.2502 | 0.5226 | 0.0016 | 0.632 |
| 78 | 7.85 | 0.0747 | 0.2467 | 0.5133 | 0.0014 | 0.642 |
| 79 | 7.91 | 0.0934 | 0.3124 | 0.6534 | 0.0014 | 0.507 |
| 80 | 8.05 | 0.0869 | 0.2837 | 0.5905 | 0.0010 | 0.559 |
| 81 | 8.24 | 0.0953 | 0.3092 | 0.6404 | 0.0008 | 0.513 |
| 82 | 8.54 | 0.1033 | 0.3575 | 0.7543 | 0.0039 | 0.440 |
| 83 | 8.70 | 0.1090 | 0.3566 | 0.7445 | 0.0018 | 0.444 |
| 84 | 8.87 | 0.1032 | 0.3271 | 0.6798 | 0.0024 | 0.483 |
| 85 | 9.08 | 0.0940 | 0.3027 | 0.6328 | 0.0013 | 0.524 |
| 86 | 9.22 | 0.0958 | 0.3010 | 0.6217 | 0.0054 | 0.520 |
| 87 | 9.41 | 0.1038 | 0.3288 | 0.6805 | 0.0007 | 0.483 |
| 88 | 9.50 | 0.0772 | 0.2580 | 0.5425 | 0.0028 | 0.610 |
| 89 | 9.53 | 0.1265 | 0.3848 | 0.7959 | 0.0011 | 0.412 |
| 90 | 9.91 | 0.1360 | 0.4285 | 0.8891 | 0.0003 | 0.371 |
| 91 | 10.00 | 0.0985 | 0.2853 | 0.5861 | 0.0141 | 0.532 |
| 92 | 10.48 | 0.1563 | 0.4577 | 0.9392 | 0.0025 | 0.346 |
| 93 | 10.68 | 0.1561 | 0.4686 | 0.9647 | 0.0008 | 0.339 |
| 94 | 10.85 | 0.1982 | 0.5548 | 1.1252 | 0.0000 | 0.287 |
| 95 | 11.41 | 0.1146 | 0.3451 | 0.7113 | 0.0082 | 0.450 |
| 96 | 12.73 | 0.1609 | 0.4612 | 0.9598 | 0.0004 | 0.345 |
| 97 | 13.02 | 0.1581 | 0.4083 | 0.8131 | 0.0027 | 0.387 |
| 98 | 13.05 | 0.1281 | 0.3545 | 0.7262 | 0.0044 | 0.443 |
| 99 | 13.28 | 0.1440 | 0.3839 | 0.7690 | 0.0009 | 0.414 |
| 100 | 13.48 | 0.1749 | 0.4468 | 0.9033 | 0.0035 | 0.353 |
| 101 | 13.53 | 0.1577 | 0.4084 | 0.8199 | 0.0026 | 0.387 |
| 102 | 13.61 | 0.2384 | 0.5895 | 1.1814 | 0.0011 | 0.269 |
| 103 | 13.88 | 0.1904 | 0.4513 | 0.8943 | 0.0026 | 0.351 |
| 104 | 14.03 | 0.1485 | 0.3889 | 0.7837 | 0.0064 | 0.403 |
| 105 | 14.23 | 0.1540 | 0.3711 | 0.7379 | 0.0030 | 0.425 |
| 106 | 14.46 | 0.2041 | 0.4673 | 0.9246 | 0.0015 | 0.339 |
| 107 | 14.67 | 0.2458 | 0.5303 | 1.0352 | 0.0044 | 0.298 |
| 108 | 14.85 | 0.1556 | 0.3469 | 0.6815 | 0.0051 | 0.452 |
| 109 | 14.96 | 0.1962 | 0.4262 | 0.8331 | 0.0032 | 0.371 |
| 110 | 15.10 | 0.1685 | 0.3712 | 0.7264 | 0.0017 | 0.427 |
| 111 | 15.20 | 0.1594 | 0.3439 | 0.6675 | 0.0056 | 0.455 |
| 112 | 15.33 | 0.2658 | 0.5521 | 1.0639 | 0.0047 | 0.286 |
| 113 | 15.52 | 0.2234 | 0.4751 | 0.9187 | 0.0082 | 0.329 |
| 114 | 15.64 | 0.2232 | 0.4876 | 0.9475 | 0.0073 | 0.322 |
| 115 | 15.86 | 0.3193 | 0.6337 | 1.2023 | 0.0123 | 0.246 |
| 116 | 15.93 | 0.2031 | 0.4398 | 0.8561 | 0.0038 | 0.359 |
| 117 | 16.05 | 0.2066 | 0.4641 | 0.9099 | 0.0063 | 0.338 |
| 118 | 16.96 | 0.1228 | 0.2439 | 0.4640 | 0.0000 | 0.653 |
| 119 | 17.93 | 0.1918 | 0.3687 | 0.7081 | 0.0000 | 0.432 |
| 120 | 18.35 | 0.2610 | 0.4882 | 0.9303 | 0.0026 | 0.324 |
| 121 | 21.06 | 0.0753 | 0.1356 | 0.2504 | 0.0000 | 1.17 |
| 122 | 21.45 | 0.1184 | 0.2112 | 0.3889 | 0.0166 | 0.699 |
| 123 | 21.80 | 0.1239 | 0.2057 | 0.3696 | 0.0556 | 0.609 |
| 124 | 22.06 | 0.1146 | 0.2079 | 0.3841 | 0.0623 | 0.589 |
| 125 | 22.38 | 0.1112 | 0.1790 | 0.3186 | 0.0000 | 0.889 |
| 126 | 23.01 | 0.1427 | 0.2305 | 0.4094 | 0.0213 | 0.632 |
| 127 | 23.57 | 0.1641 | 0.2470 | 0.4284 | 0.0611 | 0.517 |
| 128 | 23.71 | 0.1834 | 0.2623 | 0.4477 | 0.0000 | 0.607 |
| 129 | 23.97 | 0.1465 | 0.2098 | 0.3580 | 0.0000 | 0.759 |
| 130 | 24.03 | 0.1168 | 0.1678 | 0.2862 | 0.0961 | 0.603 |
| 131 | 24.29 | 0.1450 | 0.2060 | 0.3498 | 0.0000 | 0.773 |
| 132 | 24.40 | 0.1256 | 0.1849 | 0.3172 | 0.0157 | 0.793 |
| 133 | 24.50 | 0.1375 | 0.2162 | 0.3774 | 0.0432 | 0.614 |
| 134 | 24.55 | 0.1701 | 0.2485 | 0.4249 | 0.0232 | 0.586 |
| 135 | 24.76 | 0.0920 | 0.1283 | 0.2162 | 0.1250 | 0.628 |
| 136 | 24.84 | 0.0775 | 0.1096 | 0.1856 | 0.3486 | 0.347 |
| 137 | 24.90 | 0.0793 | 0.1155 | 0.1970 | 0.0016 | 1.36 |
| 138 | 25.17 | 0.1182 | 0.1647 | 0.2770 | 0.0302 | 0.816 |
| 139 | 25.31 | 0.1059 | 0.1478 | 0.2486 | 0.0484 | 0.811 |
| 140 | 25.44 | 0.0951 | 0.1364 | 0.2316 | 0.0072 | 1.11 |
| 141 | 28.47 | 0.0947 | 0.1542 | 0.2734 | the rule fails | none |
| 142 | 29.87 | 0.3635 | 0.4711 | 0.7572 | 0.0000 | 0.338 |
| 143 | 30.74 | 0.0742 | 0.1099 | 0.1847 | 0.0212 | 1.21 |
| 144 | 31.24 | 0.1722 | 0.2204 | 0.3497 | 0.0000 | 0.722 |

Over the whole mesh at 300 K, with the branches numbered by frequency and the means weighted by heat capacity:

| Branch | Mean THz | Heat capacity (kJ/(m³ K)) | Mean speed (km/s) | Mean width (THz) | Particle conductivity (mW/(m K)) |
| --- | --- | --- | --- | --- | --- |
| 1 | 0.99 | 23.8 | 1.579 | 0.0251 | 199.9 |
| 2 | 1.14 | 23.8 | 1.572 | 0.0259 | 206.6 |
| 3 | 1.39 | 23.8 | 1.290 | 0.0348 | 130.3 |
| 4 | 1.54 | 24.0 | 0.684 | 0.0399 | 21.7 |
| 5 | 1.64 | 24.0 | 0.622 | 0.0405 | 15.1 |
| 6 | 1.72 | 23.9 | 0.520 | 0.0417 | 11.4 |
| 7 | 1.79 | 23.9 | 0.509 | 0.0412 | 10.9 |
| 8 | 1.86 | 23.9 | 0.399 | 0.0425 | 6.5 |
| 9 | 1.92 | 23.9 | 0.334 | 0.0421 | 4.1 |
| 10 | 1.98 | 23.9 | 0.298 | 0.0415 | 3.5 |
| 11 | 2.04 | 23.9 | 0.272 | 0.0432 | 2.6 |
| 12 | 2.09 | 23.9 | 0.248 | 0.0438 | 3.0 |
| 13 | 2.14 | 23.9 | 0.194 | 0.0440 | 1.3 |
| 14 | 2.18 | 23.9 | 0.197 | 0.0426 | 1.6 |
| 15 | 2.22 | 23.8 | 0.250 | 0.0434 | 2.3 |
| 16 | 2.27 | 23.8 | 0.243 | 0.0431 | 2.4 |
| 17 | 2.32 | 23.8 | 0.287 | 0.0407 | 3.4 |
| 18 | 2.37 | 23.8 | 0.356 | 0.0458 | 4.3 |
| 19 | 2.43 | 23.8 | 0.274 | 0.0450 | 2.7 |
| 20 | 2.48 | 23.8 | 0.302 | 0.0459 | 3.4 |
| 21 | 2.53 | 23.8 | 0.272 | 0.0464 | 2.7 |
| 22 | 2.57 | 23.8 | 0.235 | 0.0491 | 1.8 |
| 23 | 2.62 | 23.7 | 0.256 | 0.0510 | 1.9 |
| 24 | 2.67 | 23.7 | 0.213 | 0.0534 | 1.4 |
| 25 | 2.71 | 23.7 | 0.208 | 0.0529 | 1.3 |
| 26 | 2.75 | 23.7 | 0.197 | 0.0555 | 1.1 |
| 27 | 2.79 | 23.7 | 0.190 | 0.0553 | 1.0 |
| 28 | 2.83 | 23.7 | 0.215 | 0.0556 | 1.3 |
| 29 | 2.87 | 23.7 | 0.187 | 0.0594 | 0.9 |
| 30 | 2.92 | 23.7 | 0.213 | 0.0635 | 1.1 |
| 31 | 2.97 | 23.7 | 0.248 | 0.0603 | 1.5 |
| 32 | 3.02 | 23.6 | 0.243 | 0.0615 | 1.5 |
| 33 | 3.08 | 23.6 | 0.339 | 0.0606 | 3.2 |
| 34 | 3.14 | 23.6 | 0.192 | 0.0627 | 0.9 |
| 35 | 3.19 | 23.6 | 0.200 | 0.0596 | 1.1 |
| 36 | 3.24 | 23.6 | 0.222 | 0.0619 | 1.3 |
| 37 | 3.28 | 23.6 | 0.283 | 0.0633 | 2.0 |
| 38 | 3.33 | 23.5 | 0.270 | 0.0669 | 1.6 |
| 39 | 3.38 | 23.5 | 0.278 | 0.0661 | 1.8 |
| 40 | 3.43 | 23.5 | 0.319 | 0.0684 | 2.2 |
| 41 | 3.49 | 23.5 | 0.279 | 0.0717 | 2.0 |
| 42 | 3.56 | 23.5 | 0.316 | 0.0730 | 2.1 |
| 43 | 3.64 | 23.4 | 0.327 | 0.0801 | 2.1 |
| 44 | 3.72 | 23.4 | 0.300 | 0.0845 | 1.6 |
| 45 | 3.78 | 23.4 | 0.295 | 0.0888 | 1.6 |
| 46 | 3.84 | 23.4 | 0.290 | 0.0928 | 1.4 |
| 47 | 3.90 | 23.3 | 0.249 | 0.0974 | 1.0 |
| 48 | 3.96 | 23.3 | 0.236 | 0.0953 | 0.8 |
| 49 | 4.01 | 23.3 | 0.281 | 0.0959 | 1.2 |
| 50 | 4.08 | 23.3 | 0.349 | 0.1061 | 1.7 |
| 51 | 4.15 | 23.2 | 0.358 | 0.1253 | 1.4 |
| 52 | 4.23 | 23.2 | 0.337 | 0.1345 | 1.3 |
| 53 | 4.31 | 23.2 | 0.349 | 0.1467 | 1.2 |
| 54 | 4.38 | 23.1 | 0.322 | 0.1589 | 1.0 |
| 55 | 4.45 | 23.1 | 0.342 | 0.1652 | 1.1 |
| 56 | 4.53 | 23.1 | 0.364 | 0.1727 | 1.1 |
| 57 | 4.62 | 23.0 | 0.426 | 0.1847 | 1.5 |
| 58 | 4.71 | 23.0 | 0.438 | 0.1973 | 1.4 |
| 59 | 4.80 | 22.9 | 0.415 | 0.2092 | 1.2 |
| 60 | 4.90 | 22.9 | 0.479 | 0.2184 | 1.5 |
| 61 | 5.03 | 22.8 | 0.540 | 0.2294 | 1.9 |
| 62 | 5.15 | 22.8 | 0.420 | 0.2385 | 1.1 |
| 63 | 5.28 | 22.7 | 0.483 | 0.2575 | 1.4 |
| 64 | 5.41 | 22.6 | 0.517 | 0.2662 | 1.5 |
| 65 | 5.58 | 22.6 | 0.455 | 0.2619 | 1.2 |
| 66 | 5.81 | 22.4 | 0.603 | 0.2657 | 2.0 |
| 67 | 5.99 | 22.3 | 0.435 | 0.2688 | 1.0 |
| 68 | 6.19 | 22.2 | 0.594 | 0.2651 | 1.8 |
| 69 | 6.40 | 22.1 | 0.507 | 0.2780 | 1.3 |
| 70 | 6.54 | 22.0 | 0.539 | 0.2839 | 1.4 |
| 71 | 6.69 | 21.9 | 0.480 | 0.2711 | 1.2 |
| 72 | 6.89 | 21.8 | 0.532 | 0.2759 | 1.5 |
| 73 | 7.06 | 21.7 | 0.426 | 0.2823 | 1.0 |
| 74 | 7.20 | 21.6 | 0.446 | 0.2641 | 1.0 |
| 75 | 7.43 | 21.5 | 0.481 | 0.2457 | 1.4 |
| 76 | 7.60 | 21.3 | 0.441 | 0.2611 | 1.0 |
| 77 | 7.73 | 21.2 | 0.320 | 0.2512 | 0.5 |
| 78 | 7.85 | 21.2 | 0.391 | 0.2749 | 0.8 |
| 79 | 7.97 | 21.1 | 0.325 | 0.2930 | 0.5 |
| 80 | 8.11 | 21.0 | 0.439 | 0.3010 | 0.9 |
| 81 | 8.26 | 20.9 | 0.499 | 0.3069 | 1.0 |
| 82 | 8.54 | 20.7 | 0.314 | 0.3416 | 0.4 |
| 83 | 8.76 | 20.5 | 0.428 | 0.3645 | 0.7 |
| 84 | 8.91 | 20.4 | 0.287 | 0.3329 | 0.3 |
| 85 | 9.10 | 20.3 | 0.284 | 0.3317 | 0.3 |
| 86 | 9.22 | 20.2 | 0.340 | 0.3211 | 0.5 |
| 87 | 9.37 | 20.1 | 0.400 | 0.3347 | 0.7 |
| 88 | 9.50 | 19.9 | 0.337 | 0.3272 | 0.4 |
| 89 | 9.75 | 19.8 | 0.524 | 0.3649 | 1.0 |
| 90 | 9.98 | 19.6 | 0.249 | 0.3576 | 0.2 |
| 91 | 10.10 | 19.5 | 0.350 | 0.3451 | 0.4 |
| 92 | 10.44 | 19.2 | 0.396 | 0.4037 | 0.5 |
| 93 | 10.55 | 19.1 | 0.344 | 0.4396 | 0.3 |
| 94 | 10.69 | 19.0 | 0.388 | 0.4626 | 0.4 |
| 95 | 11.36 | 18.4 | 0.250 | 0.3482 | 0.2 |
| 96 | 12.51 | 17.4 | 0.508 | 0.5078 | 0.6 |
| 97 | 12.82 | 17.2 | 0.523 | 0.4228 | 0.7 |
| 98 | 13.03 | 17.0 | 0.433 | 0.3755 | 0.5 |
| 99 | 13.19 | 16.8 | 0.448 | 0.4004 | 0.5 |
| 100 | 13.44 | 16.6 | 0.432 | 0.4211 | 0.5 |
| 101 | 13.58 | 16.5 | 0.471 | 0.4236 | 0.6 |
| 102 | 13.88 | 16.2 | 0.567 | 0.4578 | 0.7 |
| 103 | 14.02 | 16.1 | 0.383 | 0.4134 | 0.4 |
| 104 | 14.15 | 16.0 | 0.515 | 0.4406 | 0.6 |
| 105 | 14.37 | 15.8 | 0.408 | 0.4325 | 0.4 |
| 106 | 14.58 | 15.6 | 0.572 | 0.4533 | 0.7 |
| 107 | 14.74 | 15.5 | 0.520 | 0.4807 | 0.6 |
| 108 | 14.88 | 15.3 | 0.539 | 0.4221 | 0.6 |
| 109 | 15.04 | 15.2 | 0.496 | 0.4302 | 0.5 |
| 110 | 15.19 | 15.1 | 0.347 | 0.4323 | 0.3 |
| 111 | 15.30 | 15.0 | 0.342 | 0.4439 | 0.3 |
| 112 | 15.40 | 14.9 | 0.377 | 0.4467 | 0.3 |
| 113 | 15.52 | 14.8 | 0.413 | 0.4710 | 0.4 |
| 114 | 15.63 | 14.7 | 0.453 | 0.4771 | 0.4 |
| 115 | 15.76 | 14.6 | 0.389 | 0.5043 | 0.3 |
| 116 | 15.88 | 14.4 | 0.271 | 0.5365 | 0.1 |
| 117 | 16.10 | 14.3 | 0.430 | 0.4820 | 0.4 |
| 118 | 17.02 | 13.4 | 0.101 | 0.3109 | 0.0 |
| 119 | 17.99 | 12.6 | 0.154 | 0.4427 | 0.0 |
| 120 | 18.42 | 12.2 | 0.266 | 0.5424 | 0.1 |
| 121 | 21.14 | 10.0 | 0.354 | 0.1990 | 0.4 |
| 122 | 21.50 | 9.8 | 0.382 | 0.2511 | 0.4 |
| 123 | 21.83 | 9.5 | 0.232 | 0.2647 | 0.1 |
| 124 | 22.10 | 9.3 | 0.247 | 0.2625 | 0.2 |
| 125 | 22.52 | 9.0 | 0.395 | 0.2196 | 0.4 |
| 126 | 23.02 | 8.7 | 0.450 | 0.2770 | 0.4 |
| 127 | 23.57 | 8.3 | 0.306 | 0.2510 | 0.2 |
| 128 | 23.78 | 8.1 | 0.162 | 0.3093 | 0.1 |
| 129 | 24.01 | 8.0 | 0.087 | 0.3095 | 0.0 |
| 130 | 24.10 | 7.9 | 0.154 | 0.2731 | 0.1 |
| 131 | 24.36 | 7.7 | 0.172 | 0.2553 | 0.1 |
| 132 | 24.43 | 7.7 | 0.164 | 0.2582 | 0.1 |
| 133 | 24.52 | 7.6 | 0.206 | 0.2279 | 0.1 |
| 134 | 24.65 | 7.6 | 0.275 | 0.2021 | 0.2 |
| 135 | 24.77 | 7.5 | 0.144 | 0.1959 | 0.1 |
| 136 | 24.85 | 7.4 | 0.099 | 0.3030 | 0.0 |
| 137 | 24.98 | 7.3 | 0.233 | 0.2154 | 0.1 |
| 138 | 25.21 | 7.2 | 0.205 | 0.1853 | 0.1 |
| 139 | 25.30 | 7.1 | 0.184 | 0.1921 | 0.1 |
| 140 | 25.54 | 7.0 | 0.509 | 0.1793 | 0.7 |
| 141 | 28.48 | 5.4 | 0.026 | the rule fails | 0.0 |
| 142 | 29.94 | 4.7 | 0.204 | 0.1806 | 0.1 |
| 143 | 30.80 | 4.3 | 0.257 | 0.1900 | 0.1 |
| 144 | 31.33 | 4.1 | 0.314 | 0.2875 | 0.1 |

The heat capacity comes to 2.72 MJ/(m³ K), and the last column to 0.743 W/(m K). The mean mode moves at 0.38 km/s and has a width of 0.20 THz, against a mean spacing between branches of 31.50/144 = 0.22 THz. Weighted by the particle conductivity, the median speed is 1.79 km/s, the median lifetime 6.8 ps and the median mean free path 14 nm.

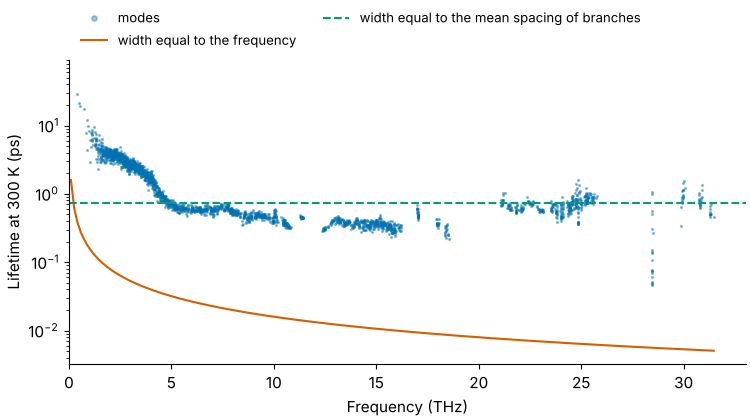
The lifetimes at 300 K of 2,500 modes of S51, picked at random from the mesh's distinct wave vectors. Modes below the dashed line overlap their neighbours, as do some above it where branches crowd. Below the solid line a mode would hardly oscillate, and none of those drawn lies there. The short lifetimes in flat branches from 28.5 THz up are probably artefacts of the rule for isotopes, which fails there.

### The conductivity

Conductivities are in W/(m K). x, y and z are the Cartesian axes in which the conventional cell's unit vectors are a = (0.306, −0.952, −0.010), b = (−1.000, −0.002, 0.013), c = (0.293, 0.374, −0.880).

| T (K) | xx | yy | zz | yz | xz | xy | Mean as particles | Mean between branches | Mean in total | Width ÷ frequency, capped at 100%, mean by heat capacity |
| --- | --- | --- | --- | --- | --- | --- | --- | --- | --- | --- |
| 50 | 5.682 | 6.158 | 8.101 | 0.956 | 1.045 | −0.678 | 6.593 | 0.054 | 6.647 | 0.3% |
| 100 | 2.282 | 2.481 | 3.312 | 0.394 | 0.440 | −0.276 | 2.493 | 0.199 | 2.692 | 0.8% |
| 150 | 1.571 | 1.714 | 2.332 | 0.284 | 0.313 | −0.191 | 1.553 | 0.320 | 1.873 | 1.3% |
| 200 | 1.281 | 1.401 | 1.943 | 0.240 | 0.264 | −0.157 | 1.135 | 0.407 | 1.542 | 1.8% |
| 300 | 1.035 | 1.131 | 1.614 | 0.200 | 0.222 | −0.128 | 0.743 | 0.517 | 1.260 | 2.8% |
| 400 | 0.928 | 1.009 | 1.465 | 0.179 | 0.203 | −0.115 | 0.556 | 0.579 | 1.134 | 3.7% |
| 500 | 0.868 | 0.940 | 1.378 | 0.165 | 0.191 | −0.108 | 0.444 | 0.618 | 1.062 | 4.5% |
| 600 | 0.831 | 0.894 | 1.319 | 0.154 | 0.182 | −0.103 | 0.370 | 0.644 | 1.015 | 5.4% |
| 750 | 0.795 | 0.850 | 1.259 | 0.143 | 0.173 | −0.099 | 0.297 | 0.672 | 0.968 | 6.7% |
| 900 | 0.773 | 0.821 | 1.218 | 0.134 | 0.165 | −0.096 | 0.247 | 0.690 | 0.937 | 8.0% |

At 300 K the principal values are 0.833, 1.22 and 1.73, and the terms between branches give 41% of the mean. From 300 to 600 K the mean goes as T to the power −0.31, where particles with a classical heat capacity would give −1. The value at 50 K hangs on few modes, and is the least sure.

With the heat capacity C, the mean conductivity gives the diffusivity κ/C, which sets how fast a change of temperature spreads, and the effusivity √(κC), which sets how much heat a surface takes up.

| T (K) | κ (W/(m K)) | C (MJ/(m³ K)) | Diffusivity (mm²/s) | Effusivity (W √s/(m² K)) |
| --- | --- | --- | --- | --- |
| 100 | 2.69 | 1.54 | 1.75 | 2030 |
| 300 | 1.26 | 2.72 | 0.464 | 1850 |
| 600 | 1.01 | 3.21 | 0.316 | 1800 |

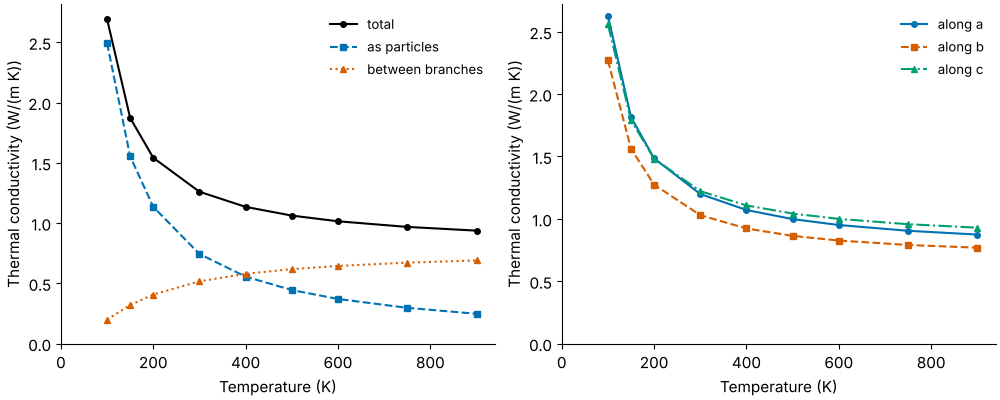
The lattice's thermal conductivity of S51, from the first run (on a mesh, with Lorentzian lines), as the mean over directions with its two parts (left), and in total along the conventional cell's axes (right).

### Which phonons carry it

| Frequency (THz) | Particle conductivity at 300 K (mW/(m K)) |
| --- | --- |
| 0.00 to 1.57 | 554.9 |
| 1.57 to 3.15 | 103.7 |
| 3.15 to 4.72 | 35.3 |
| 4.72 to 6.29 | 15.2 |
| 6.29 to 7.87 | 10.8 |
| 7.87 to 9.44 | 5.5 |
| 9.44 to 11.01 | 3.3 |
| 11.01 to 12.59 | 0.6 |
| 12.59 to 14.16 | 4.3 |
| 14.16 to 15.73 | 4.9 |
| 15.73 to 17.31 | 0.7 |
| 17.31 to 18.88 | 0.2 |
| 18.88 to 20.45 | 0.0 |
| 20.45 to 22.03 | 1.0 |
| 22.03 to 23.60 | 1.1 |
| 23.60 to 25.18 | 0.9 |
| 25.18 to 26.75 | 0.9 |
| 26.75 to 28.32 | 0.0 |
| 28.32 to 29.90 | 0.0 |
| 29.90 to 31.47 | 0.3 |

| Mean free path up to (nm) | Share of the particle conductivity |
| --- | --- |
| 0.12 | 0.3% |
| 0.24 | 2.0% |
| 0.48 | 6.5% |
| 0.96 | 12.4% |
| 1.9 | 18.3% |
| 3.9 | 24.8% |
| 7.7 | 33.9% |
| 15 | 52.9% |
| 31 | 75.6% |

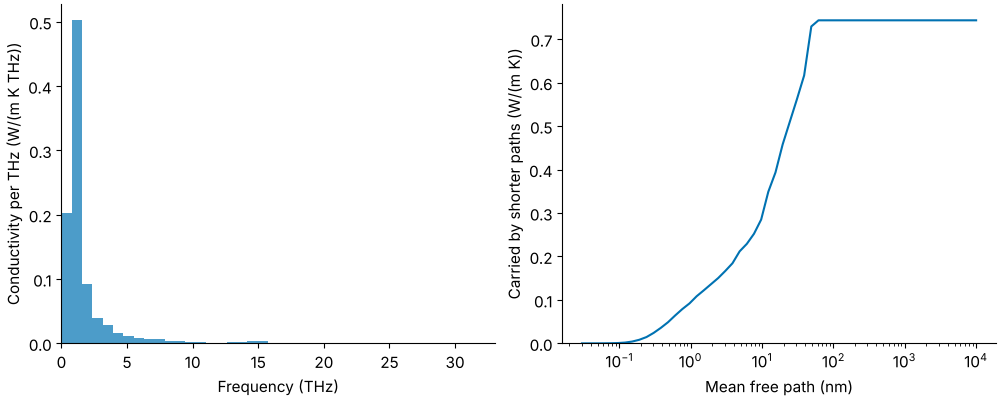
Which phonons of S51 carry the particle part of the conductivity at 300 K, by frequency (left) and accumulated over mean free path (right). Half of it comes from under 1.2 THz, and half from paths shorter than 14 nm.

Walls a distance L apart add a rate of about v/L to each mode. This is the mean conductivity with them, taking the terms between branches as unchanged, beside that of an isotopically pure crystal.

| T (K) | Large crystal | L = 10 nm | L = 30 nm | L = 100 nm | L = 1,000 nm | No isotopes |
| --- | --- | --- | --- | --- | --- | --- |
| 100 | 2.69 | 0.816 | 1.25 | 1.82 | 2.53 | 2.72 |
| 300 | 1.26 | 0.881 | 1.03 | 1.16 | 1.25 | 1.26 |
| 600 | 1.01 | 0.878 | 0.944 | 0.988 | 1.01 | 1.02 |

### Convergence

At 300 K, as means over directions in W/(m K):

| Run | Wave vectors | Range of the constants (Å) | As particles | Between branches | Total |
| --- | --- | --- | --- | --- | --- |
| Main | 100 | 4.99 | 0.743 | 0.517 | 1.260 |
| Coarser mesh | 48 | 4.99 | 0.626 | 0.526 | 1.152 |
| Coarser mesh and shorter range | 48 | 4.09 | 0.566 | 0.535 | 1.100 |

The bar below also uses the test against r²SCAN+rVV10 that was made for the thermal expansion, in which the potential's harmonic forces were 1.04 times DFT's, and its anharmonic ones 1.05 times.

The runs' differences give an error bar on the mean at 300 K. Where the finer mesh gives more, what a mesh misses is taken to go as its spacing. The particle part goes as the harmonic constants to the power 3.5, over the square of the cubic ones, and the coherence roughly as the root of the harmonic ones. Scaling each set to match DFT's forces gives the last two rows.

| Source | Arithmetic | Change (W/(m K)) |
| --- | --- | --- |
| Mesh, carried on to an endless one | (1.260 − 1.152)/(∛(100/48) − 1) | 0.390 |
| Range of the constants | 1.100 − 1.152 | −0.052 |
| The potential against DFT, in the particle part | 0.743 × (1.05²/1.04^3.5 − 1) | −0.029 |
| The potential against DFT, in the coherence | 0.517 × (1/√1.04 − 1) | −0.010 |

The root of the sum of their squares is 0.395 W/(m K).

A finite mesh misses the longest sound waves, and relaxation times treat collisions that keep the crystal momentum as if they resisted the flow. Both tend to make the value too low, and leaving out four-phonon scattering and defects makes it too high.

## The polymorph's values

At 300 K the mean is 1.3 ± 0.4 W/(m K). That bar is the mean's alone, and covers the mesh and the range of the third-order constants, and the potential's difference from DFT. It doesn't cover the harmonic supercell's size, four-phonon scattering, the shift of frequencies with temperature or defects, which may matter more.

At 300 K S51 conducts 1.20, 1.03 and 1.22 W/(m K) along its conventional axes a, b and c. Half of its particle part comes from mean free paths under 14 nm, and grains of 30 nm would bring the mean down to 1.03 W/(m K).

For Cu in S51 48% of the rms force isn't harmonic at 600 K, so that element's motion is rough from there. No separate long-range electric term is added to the phonons, so the splitting of longitudinal from transverse optical modes is missing at Γ and rough near it. The values are for a perfect crystal, and assume that the phase survives at each temperature.


